# Compression and biaxial strain: K2Ti3Al4SN8, polymorph F3

The nominal charges in K2Ti3Al4SN8 are K +1, Ti +4, Al +3, S -2 and N -3.

## Compression and biaxial strain of K2Ti3Al4SN8, polymorph F3

The elastic constants hold for small strains. These calculations go further, to see how the crystal stiffens under pressure, which of its bonds give way, and what it would cost to hold it to a substrate.

This polymorph has several orderings, and the values are for one of them: F3-1, 36 atoms in P1, standing for 76% of the weight at 300 K.

### The set-up

The settings and the unstrained structure are those of the elastic constants: VASP with plane waves up to 600 eV and r²SCAN+rVV10, in a cell of 36 atoms with a 13×8×2 k-mesh. In this calculation the cell at rest has no gap, so every cell's levels are filled by linear tetrahedra, whether or not its distortion opens one. There is no spin polarisation or spin–orbit coupling. Normal stresses first have the finite basis's offset taken off, which the strained cells put at 0.506 GPa, with tension positive, times the unstrained volume over the cell's own. The unstrained cell keeps a stress of 0.027 0.009 0.015 -0.004 -0.004 0.007 GPa, with tension positive and in the order xx, yy, zz, yz, xz, xy. All pressures, stresses and energies here are counted from the unstrained cell's. A relaxation starts from a guess in the open learned potential PET-OMat, as far as that stays near the start, and DFT takes it to forces under 10 meV/Å, or 20 after eight points. One that doesn't get there may end by repeating its best geometry. For each point the listings have VASP's last cycle, its energy in eV and its stress, and then the largest force. The stress is in kbar, in the order xx, yy, zz, xy, yz, zx, and is positive in compression, so a tenth of the mean of the first three is a pressure in GPa. The unstrained cell's last point was:

```
DAV:  14    -0.389765597982E+03    0.64028E-09   -0.22638E-08 20490   0.163E-03
   1 F= -.38976560E+03 E0= -.38976560E+03  d E =0.000000E+00
  in kB      -5.33685    -5.15381    -5.20954    -0.07405     0.04024     0.04186
```

### Under pressure

At each pressure the cell and the atoms relax to the least enthalpy, E + PV. The cell keeps its atoms and whatever symmetry it has, so a transition that needs a larger or less symmetric one would not show. Space groups are those found within 0.01 Å.

At a target of 1.50 GPa the points were:

```
point 1
DAV:  19    -0.389734182454E+03   -0.11901E-05   -0.26056E-06 31605   0.114E-02
   1 F= -.38973418E+03 E0= -.38973418E+03  d E =0.000000E+00
  in kB       9.74207     9.67560     9.53113    -0.10432    -0.04933     0.27560
  largest force 25.4 meV/Å
point 2
DAV:  11    -0.389733795562E+03   -0.81360E-06   -0.10671E-05 40185   0.222E-02
   1 F= -.38973380E+03 E0= -.38973380E+03  d E =0.000000E+00
  in kB       9.81045     9.83904     9.94269    -0.05106    -0.03036    -0.28505
  largest force 32.5 meV/Å
point 3
DAV:  10    -0.389734052627E+03    0.13790E-05   -0.16252E-05 45870   0.364E-02
   1 F= -.38973405E+03 E0= -.38973405E+03  d E =0.000000E+00
  in kB       9.33211     9.70559     9.67664    -0.10952     0.07625     0.05626
  largest force 16.4 meV/Å
point 4
DAV:   9    -0.389733777570E+03   -0.21627E-06   -0.13935E-05 48210   0.247E-02
   1 F= -.38973378E+03 E0= -.38973378E+03  d E =0.000000E+00
  in kB       9.47949     9.81380     9.80394    -0.04916     0.10564    -0.11829
  largest force 15.3 meV/Å
point 5
DAV:   8    -0.389734014963E+03    0.77251E-06   -0.24800E-06 29820   0.141E-02
   1 F= -.38973401E+03 E0= -.38973401E+03  d E =0.000000E+00
  in kB       9.65389     9.80514     9.78959    -0.09378     0.03482     0.00185
  largest force 3.9 meV/Å
```

The last point's cell, positions and forces are:

```
  volume of cell :      488.21
      direct lattice vectors                 reciprocal lattice vectors
     3.130548092 -0.000862883  0.000049265     0.319432677  0.000213465  0.016792419
    -0.003570739  5.250513589  0.001179683     0.000052433  0.190456699  0.003984942
    -1.560990543 -0.621022193 29.701732857    -0.000000532 -0.000007565  0.033667883

 POSITION                                       TOTAL-FORCE (eV/Angst)
 -----------------------------------------------------------------------------------
      2.24683      2.88556      1.48897         0.001987     -0.000577     -0.000127
      0.67522      3.74766      3.69767         0.001753      0.000253     -0.000813
      2.25503      4.59864      5.90896         0.000505      0.001199      0.003473
      0.68992      3.77083      8.39904        -0.000416     -0.000129      0.001640
      2.25557      4.61007     10.89622        -0.000040     -0.000078      0.001063
      0.68991      3.76569     13.37387        -0.000166      0.000129      0.000870
      2.25559      4.60677     15.83363        -0.000005      0.000638     -0.000603
      0.69125     -0.31546     23.52415         0.000102     -0.000842     -0.000596
      0.68279      0.28188      1.46637         0.001185     -0.000238      0.000289
      2.25166      1.11477      3.70970         0.002802      0.000901     -0.002285
      0.69027      1.97996      5.91235        -0.001550      0.001110      0.000471
      2.25689      1.14430      8.39631        -0.000379     -0.000198      0.001862
      0.69206      1.98226     10.89284        -0.000056     -0.000154      0.000827
      2.25696      1.14648     13.38751        -0.000279      0.000149     -0.000227
      0.69155      2.04514     15.95218        -0.000068     -0.000346     -0.000701
     -0.87553      2.33436     23.56746        -0.000164      0.000173     -0.001368
      2.25504      4.62377      7.77438        -0.001065     -0.000436     -0.002735
      0.69029      3.75826     10.26938         0.000026      0.000118     -0.000939
      2.25523      4.61277     12.77039        -0.000102     -0.000067     -0.000359
      0.69018      3.79124     15.25821        -0.000176      0.000079      0.001307
      0.68991      3.14781     22.93909        -0.000209     -0.000341      0.000681
      0.69151      1.99991      7.77713        -0.000916     -0.000292     -0.002966
      2.25732      1.12790     10.26547         0.000031      0.000047     -0.000820
      0.69169      2.00707     12.76021        -0.000102     -0.000051     -0.000545
      0.69165      3.14406     20.65275        -0.000075      0.000354     -0.001282
     -0.87695      0.54848     26.48633         0.000144      0.000941     -0.000526
      0.68657      3.18092     26.08906        -0.000104     -0.000036     -0.001246
     -0.87351      3.12027     18.15447        -0.000066      0.000102      0.002506
      0.68638      0.55776     29.08105         0.000592      0.000406      0.000113
     -0.87151      0.52289     21.07730        -0.000258     -0.000338      0.000341
      2.24808      4.66689      2.29064        -0.000210     -0.000375     -0.001132
      2.29473      2.80314      4.94202         0.001366     -0.001588      0.001534
      0.67913      2.06265      2.33636        -0.000869     -0.000454     -0.001845
      0.72164      0.17613      4.91956        -0.000375     -0.000314      0.000258
      2.25702      1.13894     15.36790        -0.002049      0.000384      0.003326
     -0.87429      0.56579     24.18792        -0.000792     -0.000128      0.000554
 -----------------------------------------------------------------------------------
    total drift:                                0.003618     -0.000979      0.007335
```

At a target of 4.00 GPa the points were:

```
point 1
DAV:  42    -0.389548936085E+03   -0.55391E-06   -0.53329E-06 42165   0.152E-02
   1 F= -.38954894E+03 E0= -.38954894E+03  d E =0.000000E+00
  in kB      34.69371    34.02073    33.18660    -0.15960    -0.16608     0.59245
  largest force 71.4 meV/Å
point 2
DAV:  12    -0.389552757285E+03   -0.70191E-07   -0.40087E-06 34290   0.175E-02
   1 F= -.38955276E+03 E0= -.38955276E+03  d E =0.000000E+00
  in kB      34.18242    34.85272    35.62294    -0.09491     0.02437    -0.06051
  largest force 50.1 meV/Å
point 3
DAV:   9    -0.389552785590E+03   -0.66385E-06   -0.16458E-05 46440   0.314E-02
   1 F= -.38955279E+03 E0= -.38955279E+03  d E =0.000000E+00
  in kB      34.50943    34.76375    34.95400    -0.12134    -0.00095     0.26720
  largest force 17.2 meV/Å
point 4
DAV:   9    -0.389555590360E+03    0.10735E-05   -0.20776E-06 29700   0.139E-02
   1 F= -.38955559E+03 E0= -.38955559E+03  d E =0.000000E+00
  in kB      34.58020    34.66628    34.50809    -0.09335     0.04867     0.06943
  largest force 17.7 meV/Å
point 5
DAV:   9    -0.389558088076E+03   -0.23834E-06   -0.16608E-05 54765   0.208E-02
   1 F= -.38955809E+03 E0= -.38955809E+03  d E =0.000000E+00
  in kB      34.57115    34.56905    34.25218    -0.08384     0.06010     0.08096
  largest force 15.4 meV/Å
point 6
DAV:   9    -0.389557062884E+03    0.43074E-07   -0.43836E-06 35460   0.156E-02
   1 F= -.38955706E+03 E0= -.38955706E+03  d E =0.000000E+00
  in kB      34.47971    34.65406    34.57635    -0.05513     0.04049    -0.03295
  largest force 8.3 meV/Å
```

The last point's cell, positions and forces are:

```
  volume of cell :      477.61
      direct lattice vectors                 reciprocal lattice vectors
     3.113637830  0.002014088 -0.000760955     0.321171966 -0.000096293  0.017071771
     0.001268930  5.224466937  0.005596012    -0.000122866  0.191402975  0.003867548
    -1.560813972 -0.594265435 29.360308948     0.000008347 -0.000036483  0.034059292

 POSITION                                       TOTAL-FORCE (eV/Angst)
 -----------------------------------------------------------------------------------
      2.24684      2.87731      1.40242         0.003914     -0.001451     -0.002225
      0.69303      3.73450      3.61405        -0.000072      0.001277     -0.004788
      2.24454      4.58668      5.82195        -0.006903      0.002676      0.000784
      0.68898      3.75968      8.30348         0.000342     -0.000259     -0.001329
      2.24499      4.59365     10.79373         0.000203     -0.000037      0.000343
      0.68902      3.75021     13.26502        -0.000158     -0.000162      0.001168
      2.24543      4.58735     15.72215        -0.000783     -0.002926      0.002712
      0.68327     -0.25634     23.21400         0.000061      0.000373      0.000329
      0.69011      0.28227      1.38600         0.002721     -0.001608     -0.001896
      2.24459      1.11873      3.62270        -0.000031      0.000002     -0.004559
      0.68786      1.97826      5.82337        -0.008232     -0.000751     -0.000393
      2.24523      1.14763      8.29831         0.000280     -0.000103     -0.001462
      0.68756      1.97759     10.78847         0.000095      0.000138      0.000036
      2.24519      1.14542     13.27487        -0.000188      0.000183      0.002426
      0.68830      2.03804     15.84062        -0.000538      0.001532      0.002401
     -0.87207      2.38063     23.33781         0.000032     -0.000051      0.000338
      2.24554      4.61011      7.67907        -0.000946     -0.000269      0.002185
      0.68844      3.74541     10.16628         0.000128     -0.000047      0.001431
      2.24533      4.59511     12.66033         0.000340      0.000581     -0.000234
      0.68889      3.77544     15.14169         0.000370     -0.000533     -0.002077
      0.68423      3.17337     22.68752         0.000266     -0.000436     -0.000181
      0.68810      1.99771      7.67985        -0.000581      0.000022      0.003084
      2.24465      1.12971     10.15986         0.000108      0.000012      0.001256
      0.68790      2.00027     12.64855         0.000326     -0.000189     -0.001177
      0.68555      3.13890     20.42271         0.000119      0.000056      0.003448
     -0.87362      0.54953     26.18572         0.000398      0.000116      0.002054
      0.68304      3.17694     25.82316         0.000697     -0.000353      0.001039
     -0.87066      3.09968     17.98200         0.000138     -0.000559     -0.005963
      0.68491      0.57560     28.70619         0.001254     -0.000309      0.001701
     -0.87156      0.53205     20.80639         0.000207     -0.000474     -0.001105
      2.24939      4.64418      2.21606        -0.003159      0.000317     -0.000878
      2.21390      2.81196      4.85117         0.006643      0.001711      0.001505
      0.69458      2.05328      2.25726        -0.002994      0.000113     -0.001279
      0.66168      0.19784      4.83010         0.002773      0.000136      0.002317
      2.24520      1.13774     15.24901         0.000654      0.001812     -0.001639
     -0.87365      0.60103     23.90229         0.002516     -0.000541      0.000629
 -----------------------------------------------------------------------------------
    total drift:                               -0.003603     -0.002389     -0.024275
```

Together, the points are:

| pressure (GPa) | volume (Å³/atom) | energy (meV/atom) | a, b, c (Å) | space group | Al–N (Å) | Al–S (Å) | K–N (Å) | K–S (Å) | Ti–N (Å) | Ti–S (Å) |
| --- | --- | --- | --- | --- | --- | --- | --- | --- | --- | --- |
| 0.000 | 13.762 | 0.00 | 3.1417, 5.2669, 29.9897 | P1 | 1.8840 | 2.3022 | 2.9566 | 3.0761 | 2.0648 | 2.3083 |
| 1.506 | 13.561 | 0.88 | 3.1305, 5.2505, 29.7492 | P1 | 1.8786 | 2.2863 | 2.9340 | 3.0525 | 2.0591 | 2.2985 |
| 3.999 | 13.267 | 5.79 | 3.1136, 5.2245, 29.4078 | P1 | 1.8703 | 2.2651 | 2.9027 | 3.0191 | 2.0504 | 2.2840 |

By 4.00 GPa the crystal's lengths have changed by -1.21% on average, and its mean bond lengths by -0.72% for Al–N, -1.61% for Al–S, -1.82% for K–N, -1.85% for K–S, -0.70% for Ti–N and -1.05% for Ti–S. The columns of bonds follow the same pairs of atoms at every pressure, those that at rest are within 1.2 times an atom's nearest distance and under 1 Å longer than the sum of the covalent radii, or else under 1.1 times that sum, counting only a cation's distances to anions.

The Birch–Murnaghan equation of third order is P = (3K/2)(x⁷ − x⁵)[1 + (3/4)(K′ − 4)(x² − 1)], with x = (V₀/V)^(1/3). With V₀ held at 13.762 Å³/atom, a fit to 3 points gives K = 98.0 GPa and K′ = 5.84. It returns the pressures 0.000 1.506 3.999 GPa, and misses none by more than 0.000. A single crystal under pressure has the same stress everywhere, so K should equal Reuss's bound from the elastic tensor, which is 97.0 GPa.

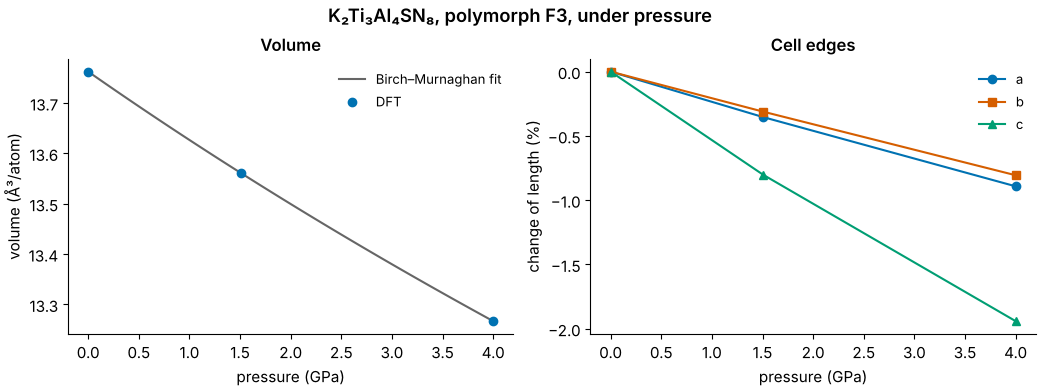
The volume of polymorph F3 against pressure (left), and the change in its cell's edges (right). That is the conventional P1 cell of these runs, whose a, b and c at rest are 3.14, 5.27 and 29.99 Å. At 4.00 GPa the volume is 3.6% smaller than at rest.

The relaxation at 7 GPa did not finish, and is left out.

### Runs that are left out

The relaxation at a misfit of -2% did not finish, and is left out. Its last point was:

```
DAV:  64    -0.389312184261E+03    0.47839E-05   -0.94463E-05 49485   0.618E-02
   1 F= -.38931218E+03 E0= -.38931218E+03  d E =0.000000E+00
  in kB      68.29891    70.25270    -9.12037     0.70244    -0.02911     0.46664
```

The last point's cell, positions and forces are:

```
  volume of cell :      480.53
      direct lattice vectors                 reciprocal lattice vectors
     3.078823000 -0.000862000 -0.000806500     0.324803846  0.000205067  0.016584659
    -0.003534600  5.161569800  0.005401700     0.000055225  0.193735618  0.003754839
    -1.543577200 -0.585602100 30.237576900     0.000008653 -0.000034604  0.033071205

 POSITION                                       TOTAL-FORCE (eV/Angst)
 -----------------------------------------------------------------------------------
      2.21853      2.82804      1.55394        -0.015024     -0.002085      0.020946
      0.67545      3.68044      3.80241        -0.005826      0.019140     -0.048213
      2.21552      4.52782      6.04903         0.010712      0.011228      0.020122
      0.67114      3.71863      8.56153         0.000671      0.002569      0.052074
      2.21273      4.53874     11.08860        -0.001542     -0.003427      0.020322
      0.67391      3.70814     13.60211        -0.001772      0.001219     -0.027206
      2.21492      4.53666     16.10189        -0.006730      0.007525     -0.052765
      0.67721     -0.28353     23.93715        -0.001266     -0.003724      0.027945
      0.68034      0.26846      1.52435        -0.009952     -0.016586      0.052175
      2.22225      1.09174      3.80960        -0.014159      0.012529     -0.050790
      0.67545      1.95249      6.04870         0.023529     -0.002455      0.027333
      2.21208      1.13664      8.55675         0.000688      0.001866      0.052070
      0.67504      1.95668     11.08158        -0.002015      0.000912      0.018958
      2.21487      1.13473     13.60526        -0.000630     -0.006726     -0.045612
      0.67574      2.01922     16.23293        -0.000189     -0.007988     -0.058175
     -0.86397      2.31980     23.98684         0.000105     -0.029913      0.006621
      2.21019      4.55659      7.91187         0.008325     -0.010110     -0.040033
      0.67300      3.70365     10.43284         0.000021      0.000756     -0.025655
      2.21308      4.54188     12.96380         0.001334      0.000066     -0.008832
      0.67496      3.73301     15.48779         0.000676      0.015987      0.041712
      0.67544      3.11581     23.32735        -0.000109     -0.007163      0.002708
      0.67227      1.97699      7.91150         0.009375     -0.010434     -0.038755
      2.21413      1.11818     10.42752        -0.000326      0.003595     -0.031765
      0.67527      1.97808     12.94895         0.000569      0.001831      0.004312
      0.67580      3.11483     21.02800         0.000071      0.005064      0.011872
     -0.86459      0.56573     26.96619         0.000485     -0.000775     -0.043259
      0.67282      3.15113     26.51839         0.000126      0.000880      0.015082
     -0.86400      3.08440     18.44024         0.000723     -0.004434      0.020937
      0.67490      0.56640     29.66210         0.000246     -0.002897      0.011610
     -0.86165      0.53759     21.49709         0.000162      0.001898     -0.007620
      2.21656      4.58003      2.38666        -0.000724     -0.003169      0.014265
      2.22736      2.78095      5.05039        -0.017997     -0.005594      0.001620
      0.67558      2.01482      2.42873         0.012375      0.016881      0.010068
      0.68237      0.19875      5.03344         0.003393     -0.011604     -0.018537
      2.21511      1.13342     15.58917         0.004906     -0.004313      0.092768
     -0.86230      0.57733     24.64419        -0.000230      0.029454     -0.028302
 -----------------------------------------------------------------------------------
    total drift:                                0.000618      0.003680      0.001566
```

The relaxation at a misfit of +2% did not finish, and is left out. Its last point was:

```
DAV:  64    -0.389375832846E+03    0.87743E-05   -0.19645E-05 30585   0.376E-02
   1 F= -.38937583E+03 E0= -.38937583E+03  d E =0.000000E+00
  in kB     -64.03901   -68.06894    -2.05197     0.74661     0.38562     0.53229
```

The last point's cell, positions and forces are:

```
  volume of cell :      510.90
      direct lattice vectors                 reciprocal lattice vectors
     3.204489200 -0.000897100  0.000410700     0.312060133  0.000237752  0.016770338
    -0.003677900  5.372244800 -0.007724100     0.000051561  0.186148148  0.004302155
    -1.594398600 -0.685461700 29.678067300    -0.000004305  0.000048444  0.033695804

 POSITION                                       TOTAL-FORCE (eV/Angst)
 -----------------------------------------------------------------------------------
      2.31863      2.97508      1.54021        -0.005779     -0.016130     -0.025789
      0.61541      3.82747      3.71561        -0.043090      0.000930      0.046482
      2.32462      4.66867      5.90942         0.008834      0.028132     -0.078328
      0.70541      3.82389      8.38693         0.006541      0.002168     -0.054289
      2.30897      4.69040     10.86233         0.000653      0.007378     -0.037007
      0.70637      3.82977     13.31310         0.000125     -0.000108      0.004841
      2.30881      4.69332     15.73463        -0.000796     -0.011713      0.055317
      0.70623     -0.36953     23.54553         0.000629      0.025616      0.007487
      0.72013      0.31309      1.51543        -0.022683     -0.013687     -0.030028
      2.41689      1.13340      3.73178         0.011617     -0.011262      0.044262
      0.70196      1.99399      5.91812         0.000722      0.008807     -0.092116
      2.31049      1.13686      8.38790        -0.000138      0.000836     -0.050571
      0.70846      2.00026     10.86590         0.001163     -0.001516     -0.033365
      2.31032      1.14858     13.34049        -0.000123      0.005605      0.029369
      0.70755      2.06796     15.84209        -0.000093     -0.007737      0.055040
     -0.89751      2.33872     23.51983         0.000139     -0.017491      0.042497
      2.30643      4.69751      7.78407         0.019976      0.008714      0.067177
      0.70686      3.81573     10.26419        -0.001889     -0.000146      0.038917
      2.30871      4.69517     12.74295        -0.001256     -0.011099      0.015118
      0.70652      3.85749     15.20354        -0.001044     -0.010805     -0.044483
      0.70492      3.18966     22.93421        -0.000108     -0.000317     -0.095893
      0.70929      2.01344      7.79146        -0.005862      0.003581      0.071932
      2.31093      1.12378     10.26413        -0.001712     -0.002001      0.027726
      0.70807      2.03190     12.74063        -0.000043      0.008976     -0.000489
      0.70732      3.20634     20.62896        -0.000347     -0.004747      0.035728
     -0.89658      0.55180     26.44838        -0.001480      0.001733      0.087321
      0.70327      3.24305     26.06599         0.000006     -0.001661     -0.012677
     -0.89433      3.17951     18.13229        -0.000567      0.005277     -0.014857
      0.70371      0.56009     29.05869         0.002603     -0.000776      0.003294
     -0.89275      0.52180     21.05533         0.000102     -0.001680     -0.003134
      2.36884      4.81231      2.29627         0.064220      0.020847      0.012549
      2.42155      2.79028      4.96849         0.121186     -0.008270      0.011549
      0.66596      2.15061      2.35292        -0.060586      0.004429      0.003620
      0.59751      0.10207      4.94342        -0.093573     -0.020410      0.045995
      2.31009      1.13741     15.32396         0.001749      0.014618     -0.086280
     -0.89634      0.54836     24.15249         0.000905     -0.006091     -0.046913
 -----------------------------------------------------------------------------------
    total drift:                                0.000365     -0.000129     -0.026796
```

### How far to trust it

These runs follow this polymorph alone, in its own cell and symmetry, so they would miss most transitions.
